# The electronic structure of KTl2Zn12Ag6Au3F36, state by state (part 3 of 3)

The nominal charges in KTl2Zn12Ag6Au3F36 are K +1, Tl +1, Zn +2, Ag +1, Au +1 and F -1. A search with a learned interatomic potential found its low states, of which a few were chosen to stand for the rest. The states were relaxed in DFT (VASP 6.6.1, r²SCAN+rVV10, PAW, a cutoff of 600 eV, no spin-orbit coupling and no U), keeping their symmetry. They were picked by the potential's energies, as the lowest states of the close polymorphs and of some unlike ones, with samples of the orderings, so some low states are left out. The relaxations used a coarser k-mesh than the final energies and bands. A structure is given by its space group, its conventional cell in Å and degrees, and one atom of each site, with its Wyckoff position and fractional coordinates. Wave vectors and meshes refer to the primitive cell that was calculated, which isn't always the one printed. An atom's neighbours are those within 1.2 times the distance of its nearest, with each distance scaled by the two atoms' covalent radii, and any within the sum of those radii.

F3-1, one ordering of polymorph F3, has 60 atoms in the cell that was calculated.
Relaxed:
P1; a 7.524, b 9.295, c 12.507, α 91.9, β 96.9, γ 113.8
K 0.897 0.405 0.535
Tl 0.557 0.053 0.551
Tl 0.835 0.325 0.039
Zn 0.872 0.100 0.284
Zn 0.259 0.024 0.808
Zn 0.366 0.099 0.282
Zn 0.212 0.433 0.286
Zn 0.572 0.361 0.799
Zn 0.703 0.437 0.282
Zn 0.093 0.359 0.800
Zn 0.304 0.283 0.031
Zn 0.540 0.769 0.290
Zn 0.935 0.679 0.805
Zn 0.034 0.768 0.280
Zn 0.415 0.687 0.799
Ag 0.646 0.647 0.023
Ag 0.214 0.738 0.530
Ag 0.491 0.974 0.051
Ag 0.746 0.014 0.772
Ag 0.947 0.948 0.013
Ag 0.180 0.646 0.058
Au 0.059 0.059 0.546
Au 0.397 0.408 0.544
Au 0.738 0.731 0.549
F 0.833 0.587 0.178
F 0.198 0.522 0.697
F 0.925 0.661 0.644
F 0.220 0.405 0.126
F 0.570 0.001 0.276
F 0.550 0.143 0.827
F 0.950 0.698 0.964
F 0.892 0.138 0.444
F 0.580 0.274 0.379
F 0.603 0.851 0.914
F 0.276 0.247 0.775
F 0.173 0.203 0.296
F 0.171 0.922 0.174
F 0.477 0.802 0.669
F 0.231 0.980 0.646
F 0.506 0.752 0.133
F 0.908 0.335 0.270
F 0.875 0.448 0.824
F 0.282 0.072 0.973
F 0.217 0.478 0.446
F 0.921 0.610 0.389
F 0.050 0.229 0.931
F 0.627 0.592 0.792
F 0.512 0.540 0.302
F 0.482 0.260 0.166
F 0.902 0.224 0.681
F 0.580 0.337 0.639
F 0.833 0.076 0.126
F 0.233 0.658 0.269
F 0.235 0.799 0.829
F 0.531 0.382 0.957
F 0.547 0.792 0.448
F 0.242 0.935 0.385
F 0.290 0.534 0.909
F 0.972 0.907 0.807
F 0.839 0.870 0.296
K has 8 F at 2.53–2.72 Å; Tl has 7 or 8 F at 2.58–3.00 Å; Zn has 5 or 6 F at 1.93–2.16 Å; Ag has 4 to 7 F at 2.20–2.69 Å; Au has 2 F at 2.03–2.06 Å.
By those neighbours, no two K share an anion; no two Tl share an anion; the Zn polyhedra share corners and edges with one another and form sheets; the Ag polyhedra share corners and edges with one another and form chains; no two Au share an anion. All the bonds between cations and anions together form a three-dimensional network.
Volume 13.19 Å³/atom. Energy +14.3 meV/atom above DFT's lowest, where the learned potential had +11.7 above its own lowest of these.
On the final k-mesh, 4×3×2, the largest force is 0.037 eV/Å.
The gap is 1.66 eV, and the smallest direct one 1.83 eV.
The valence top lies at k = (0.500, 0.000, 0.500) in the calculated cell's axes, and is 81% Au d, 14% F p and 4% Au s. Its inverse masses along x, y and z are 0.53, 2.34 and 0.00 per electron mass.
The conduction bottom lies at k = (0.000, 0.000, 0.000) in the calculated cell's axes, and is 22% Zn s, 17% Au d, 16% F p, 13% F s and 12% Ag s. Its inverse masses along x, y and z are 0.92, 0.08 and 0.82 per electron mass.
The relaxation and the bands in r²SCAN+rVV10 took 5794 s on 16 CPU cores (AMD EPYC).
In our DFT code, on that code's own k-mesh, r²SCAN without rVV10 gives a gap of 1.69 eV and the hybrid with 31.3% exact exchange 4.22 eV. That share is 1/ε∞, with ε∞ = 3.19 from r²SCAN's linear response for F1-3, since this one's own ε∞ wasn't calculated. Adding the shift gives 4.20 eV.

F3-11, an ordering of polymorph F3, has 60 atoms in the cell that was calculated.
Relaxed:
P1; a 7.522, b 9.219, c 12.578, α 92.5, β 95.4, γ 113.2
K 0.222 0.728 0.536
Tl 0.825 0.311 0.039
Tl 0.879 0.384 0.537
Zn 0.855 0.094 0.286
Zn 0.280 0.029 0.802
Zn 0.348 0.093 0.274
Zn 0.202 0.426 0.286
Zn 0.591 0.364 0.807
Zn 0.695 0.434 0.283
Zn 0.114 0.371 0.811
Zn 0.312 0.289 0.031
Zn 0.527 0.766 0.292
Zn 0.942 0.694 0.805
Zn 0.024 0.765 0.284
Zn 0.432 0.693 0.814
Ag 0.661 0.663 0.036
Ag 0.062 0.051 0.545
Ag 0.487 0.970 0.046
Ag 0.953 0.962 0.002
Ag 0.532 0.077 0.514
Ag 0.157 0.639 0.066
Au 0.734 0.009 0.686
Au 0.395 0.390 0.548
Au 0.737 0.735 0.547
F 0.836 0.582 0.178
F 0.223 0.529 0.707
F 0.921 0.668 0.644
F 0.212 0.402 0.129
F 0.551 0.996 0.279
F 0.569 0.147 0.834
F 0.948 0.701 0.962
F 0.861 0.120 0.441
F 0.554 0.266 0.375
F 0.619 0.858 0.918
F 0.296 0.258 0.783
F 0.156 0.195 0.294
F 0.159 0.911 0.175
F 0.502 0.804 0.683
F 0.280 0.996 0.642
F 0.481 0.747 0.136
F 0.899 0.332 0.273
F 0.892 0.454 0.819
F 0.290 0.078 0.971
F 0.219 0.457 0.448
F 0.899 0.607 0.387
F 0.060 0.237 0.934
F 0.637 0.593 0.794
F 0.501 0.536 0.300
F 0.477 0.259 0.166
F 0.951 0.223 0.685
F 0.574 0.324 0.646
F 0.821 0.065 0.130
F 0.224 0.656 0.284
F 0.241 0.801 0.828
F 0.546 0.396 0.964
F 0.547 0.800 0.451
F 0.224 0.942 0.390
F 0.300 0.542 0.922
F 0.990 0.925 0.801
F 0.823 0.861 0.295
K has 8 F at 2.52–2.89 Å; Tl has 8 F at 2.57–3.08 Å (uncounted ones from 3.12); Zn has 5 or 6 F at 1.94–2.17 Å; Ag has 2 to 7 F at 2.19–2.72 Å (uncounted ones from 2.72); Au has 2 F at 2.00–2.07 Å.
By those neighbours, no two K share an anion; no two Tl share an anion; the Zn polyhedra share corners and edges with one another and form sheets; the Ag polyhedra share corners and edges with one another and form chains; no two Au share an anion. All the bonds between cations and anions together form a three-dimensional network.
Volume 13.25 Å³/atom. Energy +15.0 meV/atom above DFT's lowest, where the learned potential had +14.0 above its own lowest of these.
On the final k-mesh, 4×3×2, the largest force is 0.036 eV/Å.
The gap is 2.12 eV, and the smallest direct one 2.18 eV.
The valence top lies at k = (0.500, 0.000, 0.500) in the calculated cell's axes, and is 54% Au d, 24% Ag d, 16% F p and 4% Au s. Its inverse masses along x, y and z are 0.25, 1.20 and 0.03 per electron mass.
The conduction bottom lies at k = (0.000, 0.333, 0.000) in the calculated cell's axes, and is 28% Au d, 23% F p, 11% Zn s, 10% Ag s and 10% F s. Its inverse masses along x, y and z are 0.96, 0.05 and 0.84 per electron mass.
The relaxation and the bands in r²SCAN+rVV10 took 6289 s on 16 CPU cores (AMD EPYC).
In our DFT code, on that code's own k-mesh, r²SCAN without rVV10 gives a gap of 2.13 eV and the hybrid with 31.3% exact exchange 4.73 eV. That share is 1/ε∞, with ε∞ = 3.19 from r²SCAN's linear response for F1-3, since this one's own ε∞ wasn't calculated. Adding the shift gives 4.72 eV.

F3-209, an ordering of polymorph F3, has 60 atoms in the cell that was calculated.
The relaxation didn't finish. Its last structure:
P1; a 7.487, b 9.298, c 12.435, α 84.0, β 84.2, γ 66.8
K 0.502 0.605 0.532
Tl 0.002 0.069 0.028
Tl 0.495 0.617 0.048
Zn 0.250 0.882 0.293
Zn 0.755 0.993 0.804
Zn 0.746 0.886 0.292
Zn 0.232 0.553 0.289
Zn 0.770 0.660 0.794
Zn 0.754 0.548 0.285
Zn 0.255 0.663 0.795
Zn 0.976 0.718 0.030
Zn 0.258 0.212 0.295
Zn 0.725 0.340 0.789
Zn 0.748 0.218 0.294
Zn 0.253 0.338 0.787
Ag 0.000 0.376 0.019
Ag 0.516 0.263 0.534
Ag 0.475 0.982 0.031
Ag 0.255 0.002 0.772
Ag 0.487 0.957 0.558
Ag 0.004 0.277 0.544
Au 0.002 0.949 0.547
Au 0.996 0.609 0.544
Au 0.486 0.283 0.044
F 0.781 0.389 0.183
F 0.307 0.500 0.690
F 0.716 0.353 0.633
F 0.171 0.590 0.130
F 0.450 0.984 0.274
F 0.580 0.877 0.828
F 0.708 0.327 0.955
F 0.259 0.874 0.453
F 0.708 0.713 0.384
F 0.239 0.179 0.903
F 0.960 0.770 0.774
F 0.047 0.783 0.307
F 0.772 0.056 0.191
F 0.275 0.219 0.661
F 0.743 0.018 0.638
F 0.261 0.240 0.133
F 0.443 0.643 0.286
F 0.557 0.571 0.816
F 0.793 0.931 0.971
F 0.252 0.517 0.453
F 0.723 0.376 0.398
F 0.177 0.779 0.935
F 0.941 0.431 0.783
F 0.047 0.440 0.307
F 0.782 0.728 0.170
F 0.324 0.793 0.677
F 0.735 0.701 0.631
F 0.276 0.878 0.135
F 0.443 0.331 0.279
F 0.550 0.217 0.807
F 0.828 0.632 0.954
F 0.287 0.176 0.449
F 0.702 0.051 0.400
F 0.214 0.494 0.899
F 0.920 0.114 0.803
F 0.053 0.114 0.296
K has 8 F at 2.54–2.73 Å; Tl has 7 or 8 F at 2.52–2.96 Å; Zn has 5 or 6 F at 1.93–2.15 Å; Ag has 3 to 7 F at 2.20–2.73 Å (uncounted ones from 2.73); Au has 2 F at 2.03–2.07 Å.
By those neighbours, no two K share an anion; the Tl polyhedra share corners and edges with one another and form chains; the Zn polyhedra share corners and edges with one another and form sheets; the Ag polyhedra share corners, edges and faces with one another and form chains; no two Au share an anion. All the bonds between cations and anions together form a three-dimensional network.
Volume 13.15 Å³/atom. Energy +23.0 meV/atom above DFT's lowest, where the learned potential had +21.9 above its own lowest of these.
On the final k-mesh, 4×3×2, the largest force is 0.032 eV/Å.
The gap is 1.74 eV, and the smallest direct one 2.01 eV.
The valence top lies at k = (0.500, 0.000, 0.000) in the calculated cell's axes, and is 45% Au d, 34% Ag d, 16% F p and 4% Au s. Its inverse masses along x, y and z are 0.27, 1.47 and 0.00 per electron mass.
The conduction bottom lies at k = (0.000, 0.000, 0.500) in the calculated cell's axes, and is 25% Au d, 18% F p, 16% Zn s, 14% F s and 13% Ag s. Its inverse masses along x, y and z are 1.55, 1.35 and 0.27 per electron mass.
The relaxation and the bands in r²SCAN+rVV10 took 25108 s on 16 CPU cores (AMD EPYC).
In our DFT code, on that code's own k-mesh, r²SCAN without rVV10 gives a gap of 1.76 eV and the hybrid with 31.3% exact exchange 4.49 eV. That share is 1/ε∞, with ε∞ = 3.19 from r²SCAN's linear response for F1-3, since this one's own ε∞ wasn't calculated. Adding the shift gives 4.46 eV.

F3-67, an ordering of polymorph F3, has 60 atoms in the cell that was calculated.
Relaxed:
P1; a 7.374, b 9.274, c 12.738, α 95.1, β 95.8, γ 112.8
K 0.230 0.736 0.544
Tl 0.699 0.699 0.048
Tl 0.885 0.387 0.546
Zn 0.849 0.086 0.276
Zn 0.289 0.046 0.800
Zn 0.340 0.085 0.272
Zn 0.196 0.420 0.292
Zn 0.606 0.381 0.817
Zn 0.689 0.424 0.288
Zn 0.120 0.383 0.818
Zn 0.322 0.297 0.038
Zn 0.503 0.760 0.291
Zn 0.968 0.705 0.802
Zn 0.018 0.757 0.287
Zn 0.446 0.704 0.808
Ag 0.418 0.919 0.047
Ag 0.959 0.981 0.985
Ag 0.541 0.081 0.510
Ag 0.744 0.224 0.013
Ag 0.759 0.747 0.529
Ag 0.068 0.557 0.052
Au 0.068 0.067 0.540
Au 0.734 0.003 0.682
Au 0.404 0.393 0.555
F 0.835 0.559 0.185
F 0.223 0.526 0.710
F 0.915 0.651 0.648
F 0.191 0.385 0.135
F 0.548 0.993 0.267
F 0.584 0.163 0.829
F 0.061 0.758 0.957
F 0.871 0.111 0.437
F 0.547 0.261 0.377
F 0.614 0.889 0.910
F 0.305 0.272 0.791
F 0.150 0.188 0.294
F 0.141 0.897 0.177
F 0.546 0.773 0.669
F 0.270 0.017 0.635
F 0.419 0.711 0.138
F 0.891 0.322 0.284
F 0.909 0.473 0.840
F 0.306 0.093 0.965
F 0.230 0.460 0.454
F 0.886 0.615 0.397
F 0.066 0.260 0.941
F 0.660 0.610 0.816
F 0.498 0.533 0.302
F 0.472 0.249 0.168
F 0.915 0.234 0.702
F 0.586 0.335 0.657
F 0.812 0.063 0.121
F 0.204 0.641 0.296
F 0.266 0.822 0.786
F 0.574 0.398 0.980
F 0.536 0.821 0.443
F 0.231 0.938 0.386
F 0.326 0.565 0.920
F 0.996 0.934 0.798
F 0.807 0.851 0.283
K has 9 F at 2.57–3.08 Å (uncounted ones from 3.17); Tl has 7 or 8 F at 2.49–2.97 Å; Zn has 5 or 6 F at 1.94–2.14 Å; Ag has 4 or 6 F at 2.24–2.77 Å (uncounted ones from 2.81); Au has 2 F at 2.01–2.04 Å.
By those neighbours, no two K share an anion; no two Tl share an anion; the Zn polyhedra share corners and edges with one another and form sheets; the Ag polyhedra share corners and edges with one another and form isolated groups and chains; no two Au share an anion. All the bonds between cations and anions together form a three-dimensional network.
Volume 13.18 Å³/atom. Energy +16.7 meV/atom above DFT's lowest, where the learned potential had +17.0 above its own lowest of these.
On the final k-mesh, 4×3×2, the largest force is 0.033 eV/Å.
The gap is 2.08 eV, and the smallest direct one 2.19 eV.
The valence top lies at k = (0.500, 0.000, 0.000) in the calculated cell's axes, and is 56% Au d, 21% Ag d, 16% F p and 5% Au s. Its inverse masses along x, y and z are 0.38, 1.07 and 0.01 per electron mass.
The conduction bottom lies at k = (0.000, 0.000, 0.000) in the calculated cell's axes, and is 26% Au d, 20% F p, 15% Zn s, 10% Tl s and 10% F s. Its inverse masses along x, y and z are 0.64, -0.02 and 0.73 per electron mass.
The relaxation and the bands in r²SCAN+rVV10 took 26430 s on 16 CPU cores (AMD EPYC), not counting earlier runs of it.
In our DFT code, on that code's own k-mesh, r²SCAN without rVV10 gives a gap of 2.14 eV and the hybrid with 31.3% exact exchange 4.75 eV. That share is 1/ε∞, with ε∞ = 3.19 from r²SCAN's linear response for F1-3, since this one's own ε∞ wasn't calculated. Adding the shift gives 4.68 eV.

S2683, an ordered state, has 60 atoms in the cell that was calculated.
Relaxed:
P1; a 9.625, b 9.626, c 10.237, α 96.2, β 110.3, γ 111.2
K 0.390 0.294 0.994
Tl 0.554 0.155 0.351
Tl 0.955 0.351 0.669
Zn 0.988 0.251 0.315
Zn 0.668 0.076 0.011
Zn 0.814 0.422 0.992
Zn 0.517 0.247 0.685
Zn 0.661 0.587 0.654
Zn 0.352 0.416 0.357
Zn 0.487 0.753 0.322
Zn 0.182 0.581 0.027
Zn 0.314 0.914 0.982
Zn 0.021 0.750 0.680
Zn 0.156 0.084 0.643
Zn 0.838 0.907 0.337
Ag 0.587 0.684 0.985
Ag 0.446 0.872 0.670
Ag 0.755 0.966 0.656
Ag 0.229 0.978 0.305
Ag 0.031 0.148 0.994
Ag 0.276 0.514 0.694
Au 0.081 0.652 0.350
Au 0.901 0.821 0.997
Au 0.769 0.523 0.319
F 0.846 0.298 0.391
F 0.746 0.011 0.877
F 0.872 0.291 0.126
F 0.200 0.439 0.442
F 0.463 0.863 0.908
F 0.794 0.029 0.190
F 0.690 0.502 0.067
F 0.669 0.183 0.636
F 0.717 0.470 0.801
F 0.033 0.618 0.130
F 0.313 0.045 0.568
F 0.601 0.213 0.883
F 0.545 0.671 0.737
F 0.489 0.379 0.267
F 0.552 0.641 0.473
F 0.874 0.796 0.781
F 0.150 0.211 0.248
F 0.481 0.367 0.535
F 0.384 0.834 0.424
F 0.304 0.517 0.936
F 0.356 0.801 0.139
F 0.694 0.959 0.418
F 0.979 0.385 0.932
F 0.291 0.538 0.216
F 0.215 0.021 0.065
F 0.137 0.681 0.570
F 0.218 0.955 0.784
F 0.523 0.111 0.092
F 0.820 0.556 0.583
F 0.119 0.696 0.869
F 0.053 0.140 0.763
F 0.940 0.843 0.213
F 0.032 0.118 0.455
F 0.348 0.293 0.731
F 0.630 0.716 0.233
F 0.952 0.864 0.531
K has 8 F at 2.54–2.96 Å; Tl has 5 F at 2.50–2.79 Å; Zn has 6 F at 1.93–2.16 Å; Ag has 5 or 6 F at 2.28–2.67 Å; Au has 2 or 5 F at 2.08–2.71 Å (uncounted ones from 2.57).
By those neighbours, no two K share an anion; the Tl polyhedra share edges with one another and form isolated groups; the Zn polyhedra share corners and edges with one another and form sheets; the Ag polyhedra share corners and edges with one another and form chains; no two Au share an anion. All the bonds between cations and anions together form a three-dimensional network.
Volume 13.32 Å³/atom. Energy +31.8 meV/atom above DFT's lowest, where the learned potential had +30.0 above its own lowest of these.
On the final k-mesh, 3×3×3, the largest force is 0.031 eV/Å.
The gap is 1.21 eV, and the smallest direct one 1.22 eV.
The valence top lies at k = (0.333, 0.333, 0.333) in the calculated cell's axes, and is 78% Au d and 17% F p. Its inverse masses along x, y and z are 0.03, 0.05 and 0.02 per electron mass.
The conduction bottom lies at k = (0.000, 0.000, 0.000) in the calculated cell's axes, and is 29% Au d, 22% F p, 15% Au s, 10% Zn s and 8% F s. Its inverse masses along x, y and z are 0.58, 0.95 and 0.09 per electron mass.
The relaxation and the bands in r²SCAN+rVV10 took 16380 s on 16 CPU cores (AMD EPYC).
In our DFT code, on that code's own k-mesh, r²SCAN without rVV10 gives a gap of 1.21 eV and the hybrid with 31.3% exact exchange 3.94 eV. That share is 1/ε∞, with ε∞ = 3.19 from r²SCAN's linear response for F1-3, since this one's own ε∞ wasn't calculated. Adding the shift gives 3.93 eV.

S2723, an ordered state, has 60 atoms in the cell that was calculated.
Relaxed:
P1; a 7.243, b 10.394, c 12.686, α 113.6, β 106.4, γ 90.5
K 0.401 0.791 0.876
Tl 0.325 0.723 0.568
Tl 0.443 0.255 0.317
Zn 0.738 0.131 0.011
Zn 0.402 0.310 0.838
Zn 0.589 0.453 0.161
Zn 0.217 0.130 0.979
Zn 0.069 0.459 0.658
Zn 0.770 0.611 0.497
Zn 0.905 0.801 0.832
Zn 0.582 0.472 0.678
Zn 0.448 0.787 0.330
Zn 0.081 0.943 0.153
Zn 0.266 0.119 0.497
Zn 0.955 0.771 0.333
Ag 0.795 0.592 0.999
Ag 0.080 0.452 0.145
Ag 0.868 0.255 0.795
Ag 0.197 0.587 0.006
Ag 0.009 0.981 0.650
Ag 0.859 0.238 0.335
Au 0.604 0.998 0.683
Au 0.773 0.116 0.508
Au 0.596 0.976 0.192
F 0.473 0.065 0.010
F 0.509 0.474 0.004
F 0.959 0.796 0.178
F 0.011 0.659 0.717
F 0.710 0.657 0.829
F 0.354 0.885 0.212
F 0.399 0.605 0.187
F 0.611 0.402 0.808
F 0.083 0.789 0.986
F 0.968 0.216 0.980
F 0.835 0.575 0.199
F 0.198 0.434 0.812
F 0.829 0.390 0.675
F 0.771 0.840 0.681
F 0.189 0.187 0.835
F 0.494 0.008 0.450
F 0.111 0.952 0.474
F 0.598 0.207 0.897
F 0.742 0.938 0.903
F 0.956 0.730 0.482
F 0.402 0.137 0.670
F 0.329 0.543 0.681
F 0.114 0.941 0.843
F 0.571 0.738 0.463
F 0.205 0.700 0.339
F 0.134 0.100 0.329
F 0.588 0.544 0.556
F 0.784 0.305 0.160
F 0.342 0.324 0.111
F 0.951 0.457 0.493
F 0.049 0.229 0.560
F 0.173 0.088 0.115
F 0.630 0.473 0.327
F 0.707 0.838 0.322
F 0.426 0.291 0.535
F 0.820 0.030 0.138
K has 7 F at 2.62–3.01 Å; Tl has 5 F at 2.55–2.89 Å; Zn has 5 or 6 F at 1.92–2.21 Å; Ag has 4 to 6 F at 2.28–2.77 Å (uncounted ones from 2.84); Au has 2 F at 2.05–2.11 Å.
By those neighbours, no two K share an anion; no two Tl share an anion; the Zn polyhedra share corners with one another and form a three-dimensional network; the Ag polyhedra share corners with one another and form chains; no two Au share an anion. All the bonds between cations and anions together form a three-dimensional network.
Volume 13.86 Å³/atom. Energy +41.6 meV/atom above DFT's lowest, where the learned potential had +37.3 above its own lowest of these.
On the final k-mesh, 4×3×2, the largest force is 0.031 eV/Å.
The gap is 1.86 eV, and the smallest direct one 1.89 eV.
The valence top lies at k = (0.000, 0.333, 0.500) in the calculated cell's axes, and is 49% Au d, 24% F p, 11% Ag d, 8% Tl s and 4% Au s. Its inverse masses along x, y and z are 0.14, 0.16 and 0.05 per electron mass.
The conduction bottom lies at k = (0.000, 0.000, 0.000) in the calculated cell's axes, and is 23% F p, 20% Au d, 14% Ag s, 12% Ag d and 10% Zn s. Its inverse masses along x, y and z are 1.08, 0.64 and 0.54 per electron mass.
The relaxation and the bands in r²SCAN+rVV10 took 10560 s on 16 CPU cores (AMD EPYC).
In our DFT code, on that code's own k-mesh, r²SCAN without rVV10 gives a gap of 1.88 eV and the hybrid with 31.3% exact exchange 4.31 eV. That share is 1/ε∞, with ε∞ = 3.19 from r²SCAN's linear response for F1-3, since this one's own ε∞ wasn't calculated. Adding the shift gives 4.30 eV.

S396, an ordered state, has 60 atoms in the cell that was calculated.
Its relaxation, from the learned potential's structure, with the volume in Å³/atom, the pressure in GPa, the largest force in eV/Å and the energy in meV/atom above the last step's:
13.562 +0.31 0.484 +1.42
13.338 +1.45 0.487 +1.40
13.452 -0.02 0.045 +0.06
13.442 +0.06 0.032 0.00
Relaxed:
P1; a 7.400, b 9.123, c 13.362, α 94.5, β 99.7, γ 113.2
K 0.626 0.110 0.537
Tl 0.135 0.658 0.037
Tl 0.766 0.229 0.066
Zn 0.838 0.618 0.309
Zn 0.746 0.953 0.771
Zn 0.331 0.613 0.303
Zn 0.245 0.959 0.776
Zn 0.503 0.287 0.312
Zn 0.407 0.632 0.779
Zn 0.004 0.282 0.315
Zn 0.909 0.632 0.772
Zn 0.174 0.949 0.311
Zn 0.073 0.293 0.775
Zn 0.665 0.945 0.307
Zn 0.575 0.288 0.758
Ag 0.617 0.619 0.533
Ag 0.284 0.763 0.537
Ag 0.560 0.394 0.964
Ag 0.281 0.286 0.534
Ag 0.967 0.466 0.552
Ag 0.972 0.951 0.540
Au 0.247 0.286 0.050
Au 0.960 0.962 0.039
Au 0.623 0.679 0.055
F 0.114 0.417 0.207
F 0.349 0.105 0.665
F 0.702 0.892 0.622
F 0.792 0.601 0.156
F 0.136 0.716 0.307
F 0.439 0.858 0.755
F 0.091 0.343 0.931
F 0.905 0.653 0.461
F 0.214 0.479 0.412
F 0.474 0.146 0.866
F 0.707 0.725 0.793
F 0.536 0.518 0.303
F 0.797 0.089 0.211
F 0.031 0.772 0.671
F 0.353 0.573 0.627
F 0.436 0.237 0.158
F 0.799 0.382 0.305
F 0.107 0.524 0.768
F 0.786 0.011 0.923
F 0.567 0.341 0.462
F 0.879 0.138 0.414
F 0.121 0.815 0.875
F 0.382 0.399 0.790
F 0.204 0.182 0.314
F 0.453 0.759 0.204
F 0.699 0.442 0.666
F 0.025 0.257 0.622
F 0.130 0.914 0.156
F 0.477 0.057 0.318
F 0.767 0.180 0.750
F 0.440 0.708 0.933
F 0.238 0.975 0.463
F 0.539 0.806 0.410
F 0.798 0.470 0.866
F 0.052 0.068 0.786
F 0.874 0.852 0.312
K has 9 F at 2.56–2.91 Å; Tl has 3 or 7 F at 2.43–3.11 Å (uncounted ones from 2.93); Zn has 6 F at 1.96–2.13 Å; Ag has 3 to 7 F at 2.29–2.86 Å (uncounted ones from 2.80); Au has 2 F at 2.03–2.04 Å; Ag–Au contacts of 2.61–2.64 Å.
By those neighbours, no two K share an anion; no two Tl share an anion; the Zn polyhedra share corners and edges with one another and form sheets; the Ag polyhedra share corners, edges and faces with one another and form isolated groups and sheets; no two Au share an anion. All the bonds between cations and anions together form a three-dimensional network.

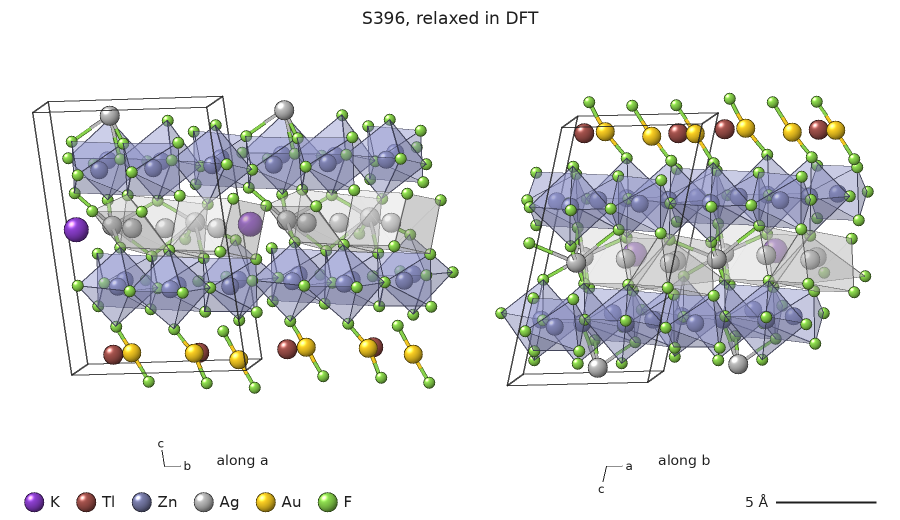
S396, relaxed in DFT, seen along a (left) and along b (right), with its conventional cell outlined. Polyhedra are drawn round Zn and Ag where four to nine neighbours enclose it, and the bonds of K and Tl are left out.

Volume 13.44 Å³/atom. Energy +12.6 meV/atom above DFT's lowest, where the learned potential had +12.1 above its own lowest of these.
On the final k-mesh, 4×3×2, the largest force is 0.035 eV/Å.
The gap is 1.55 eV, and the smallest direct one 1.88 eV.
The valence top lies at k = (0.500, 0.000, 0.000) in the calculated cell's axes, and is 70% Au d, 17% F p, 7% Ag d and 3% Au s. Its inverse masses along x, y and z are 0.47, 2.05 and 0.02 per electron mass.
The conduction bottom lies at k = (0.000, 0.000, 0.500) in the calculated cell's axes, and is 24% Ag s, 24% Zn s, 18% F s, 14% F p and 6% Ag d. Its inverse masses along x, y and z are 1.91, 1.79 and 0.43 per electron mass.
The relaxation and the bands in r²SCAN+rVV10 took 6550 s on 16 CPU cores (AMD EPYC).
In our DFT code, on that code's own k-mesh, r²SCAN without rVV10 gives a gap of 1.58 eV and the hybrid with 31.3% exact exchange 4.01 eV. That share is 1/ε∞, with ε∞ = 3.19 from r²SCAN's linear response for F1-3, since this one's own ε∞ wasn't calculated. Adding the shift gives 3.98 eV.
The density of states per eV and atom, smeared by 0.1 eV, against the energy in eV from the valence top. An orbital's share counts only what lies in the atoms' spheres. Energies with no states are left out. Columns: total, F p, Zn s, Zn d, Ag d, Au d.
-8.0: 0.03 0.02 0.00 0.01 0.00 0.00
-7.8: 0.18 0.09 0.02 0.03 0.00 0.00
-7.6: 0.35 0.18 0.02 0.05 0.00 0.03
-7.4: 0.55 0.28 0.03 0.09 0.00 0.04
-7.2: 0.45 0.22 0.03 0.09 0.00 0.01
-7.0: 0.63 0.29 0.02 0.18 0.00 0.01
-6.8: 0.98 0.43 0.02 0.36 0.00 0.00
-6.6: 1.27 0.54 0.02 0.48 0.01 0.01
-6.4: 1.33 0.56 0.02 0.50 0.01 0.01
-6.2: 1.14 0.49 0.01 0.40 0.01 0.01
-6.0: 1.08 0.47 0.01 0.37 0.01 0.01
-5.8: 0.91 0.39 0.01 0.31 0.01 0.01
-5.6: 1.04 0.44 0.01 0.36 0.01 0.02
-5.4: 1.35 0.52 0.01 0.56 0.02 0.04
-5.2: 1.51 0.50 0.01 0.74 0.02 0.03
-5.0: 1.27 0.44 0.01 0.60 0.02 0.03
-4.8: 1.27 0.42 0.01 0.62 0.03 0.03
-4.6: 1.28 0.48 0.01 0.52 0.04 0.04
-4.4: 1.44 0.63 0.00 0.48 0.05 0.05
-4.2: 1.61 0.75 0.00 0.48 0.06 0.06
-4.0: 1.60 0.84 0.00 0.40 0.06 0.05
-3.8: 1.55 0.86 0.00 0.34 0.06 0.05
-3.6: 1.39 0.77 0.00 0.29 0.06 0.07
-3.4: 0.91 0.48 0.00 0.20 0.04 0.05
-3.2: 0.68 0.28 0.00 0.18 0.05 0.06
-3.0: 0.75 0.27 0.00 0.22 0.08 0.08
-2.8: 0.86 0.31 0.00 0.25 0.12 0.08
-2.6: 1.01 0.36 0.00 0.29 0.17 0.08
-2.4: 0.96 0.33 0.00 0.25 0.17 0.11
-2.2: 0.74 0.21 0.00 0.12 0.16 0.16
-2.0: 0.97 0.19 0.00 0.05 0.30 0.31
-1.8: 1.14 0.16 0.00 0.04 0.57 0.23
-1.6: 1.18 0.15 0.00 0.03 0.70 0.17
-1.4: 0.82 0.10 0.00 0.02 0.56 0.05
-1.2: 0.38 0.05 0.00 0.01 0.26 0.02
-1.0: 0.49 0.08 0.00 0.01 0.32 0.03
-0.8: 0.40 0.07 0.00 0.01 0.25 0.02
-0.6: 0.18 0.03 0.00 0.00 0.11 0.02
-0.4: 0.04 0.01 0.00 0.00 0.01 0.02
-0.2: 0.05 0.01 0.00 0.00 0.00 0.03
0.0: 0.04 0.01 0.00 0.00 0.00 0.03
1.6: 0.02 0.00 0.00 0.00 0.00 0.00
1.8: 0.11 0.02 0.00 0.00 0.00 0.02
2.0: 0.09 0.01 0.00 0.00 0.00 0.01
2.2: 0.05 0.01 0.00 0.00 0.00 0.01
2.4: 0.11 0.02 0.00 0.00 0.00 0.02
2.6: 0.10 0.02 0.00 0.00 0.00 0.02
2.8: 0.10 0.02 0.00 0.00 0.00 0.01
3.0: 0.09 0.01 0.00 0.00 0.00 0.01
3.2: 0.10 0.01 0.01 0.00 0.00 0.00
3.4: 0.06 0.01 0.00 0.00 0.00 0.00
3.6: 0.09 0.01 0.00 0.00 0.00 0.00
3.8: 0.14 0.02 0.01 0.00 0.00 0.00
4.0: 0.15 0.02 0.01 0.00 0.00 0.00
4.2: 0.14 0.02 0.01 0.00 0.00 0.00
4.4: 0.13 0.02 0.01 0.00 0.00 0.00
4.6: 0.10 0.01 0.01 0.00 0.00 0.00
4.8: 0.12 0.02 0.01 0.00 0.00 0.00
5.0: 0.17 0.02 0.02 0.00 0.00 0.00
5.2: 0.18 0.03 0.02 0.00 0.00 0.00
5.4: 0.24 0.03 0.03 0.00 0.00 0.00
5.6: 0.18 0.03 0.02 0.00 0.00 0.00
5.8: 0.18 0.02 0.02 0.00 0.00 0.00
6.0: 0.22 0.03 0.03 0.00 0.00 0.00
6.2: 0.24 0.04 0.04 0.00 0.00 0.00
6.4: 0.25 0.04 0.04 0.00 0.00 0.00
6.6: 0.22 0.03 0.04 0.00 0.00 0.00
6.8: 0.23 0.04 0.05 0.00 0.00 0.00
7.0: 0.22 0.04 0.05 0.00 0.00 0.00
7.2: 0.25 0.04 0.07 0.00 0.00 0.00
7.4: 0.23 0.04 0.07 0.00 0.00 0.00
7.6: 0.25 0.04 0.07 0.00 0.00 0.00
7.8: 0.19 0.03 0.05 0.00 0.00 0.00
8.0: 0.19 0.03 0.04 0.00 0.00 0.00
8.2: 0.23 0.03 0.03 0.00 0.00 0.00
8.4: 0.27 0.03 0.03 0.00 0.00 0.00
8.6: 0.28 0.03 0.02 0.00 0.00 0.00
8.8: 0.22 0.02 0.02 0.00 0.00 0.00
9.0: 0.25 0.03 0.02 0.00 0.00 0.00
9.2: 0.22 0.02 0.01 0.00 0.00 0.00
9.4: 0.26 0.02 0.01 0.00 0.00 0.00
9.6: 0.27 0.02 0.01 0.00 0.00 0.00
9.8: 0.29 0.03 0.01 0.00 0.00 0.00
10.0: 0.29 0.03 0.01 0.00 0.00 0.00
10.2: 0.30 0.03 0.01 0.00 0.00 0.00
10.4: 0.32 0.04 0.01 0.00 0.00 0.00
10.6: 0.34 0.04 0.01 0.00 0.00 0.00
10.8: 0.35 0.04 0.01 0.00 0.00 0.00
11.0: 0.36 0.04 0.01 0.00 0.00 0.00
11.2: 0.35 0.04 0.01 0.00 0.00 0.00
11.4: 0.35 0.04 0.01 0.00 0.00 0.00

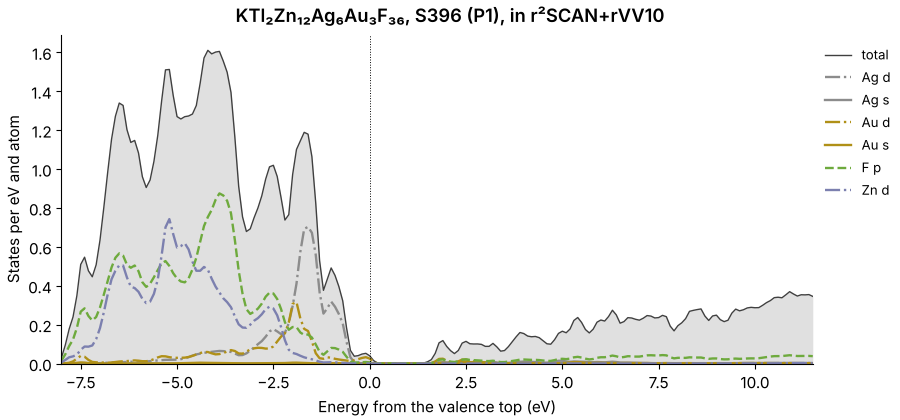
Density of states of S396, smeared by 0.1 eV. The gap on the k-mesh is 1.55 eV. The valence top has most weight on Au d, and the conduction bottom on Ag s. No bands along a path were calculated for this cell of 60 atoms.

S446, an ordered state, has 60 atoms in the cell that was calculated.
Its relaxation, from the learned potential's structure, with the volume in Å³/atom, the pressure in GPa, the largest force in eV/Å and the energy in meV/atom above the last step's:
12.678 +0.07 0.166 +0.38
12.653 -0.02 0.020 0.00
Relaxed:
P1; a 8.842, b 9.028, c 11.052, α 108.7, β 105.7, γ 102.5
K 0.084 0.250 0.585
Tl 0.585 0.749 0.586
Tl 0.248 0.749 0.249
Zn 0.008 0.996 0.756
Zn 0.843 0.502 0.590
Zn 0.327 0.000 0.582
Zn 0.158 0.499 0.413
Zn 0.674 0.998 0.420
Zn 0.506 0.496 0.254
Zn 0.990 0.994 0.243
Zn 0.826 0.500 0.079
Zn 0.339 0.997 0.086
Zn 0.175 0.503 0.923
Zn 0.661 0.998 0.915
Zn 0.496 0.503 0.751
Ag 0.915 0.749 0.918
Ag 0.251 0.753 0.751
Ag 0.915 0.745 0.417
Ag 0.749 0.247 0.249
Ag 0.584 0.748 0.085
Ag 0.418 0.249 0.919
Au 0.750 0.250 0.751
Au 0.418 0.249 0.418
Au 0.082 0.247 0.083
F 0.183 0.984 0.911
F 0.831 0.950 0.832
F 0.957 0.749 0.651
F 0.030 0.515 0.752
F 0.696 0.546 0.698
F 0.753 0.252 0.561
F 0.481 0.992 0.751
F 0.194 0.064 0.695
F 0.212 0.750 0.511
F 0.315 0.509 0.591
F 0.971 0.434 0.472
F 0.084 0.245 0.276
F 0.852 0.990 0.581
F 0.491 0.970 0.491
F 0.621 0.747 0.323
F 0.686 0.506 0.420
F 0.343 0.529 0.345
F 0.411 0.245 0.225
F 0.143 0.992 0.416
F 0.849 0.063 0.350
F 0.876 0.747 0.185
F 0.984 0.505 0.251
F 0.644 0.427 0.145
F 0.755 0.249 0.943
F 0.515 0.990 0.245
F 0.136 0.948 0.137
F 0.296 0.750 0.990
F 0.354 0.506 0.086
F 0.004 0.548 0.003
F 0.079 0.249 0.891
F 0.806 0.981 0.080
F 0.524 0.072 0.025
F 0.540 0.750 0.846
F 0.654 0.515 0.927
F 0.318 0.433 0.819
F 0.418 0.253 0.611
K has 10 F at 2.57–2.89 Å; Tl has 12 F at 2.70–3.18 Å; Zn has 6 F at 1.97–2.14 Å; Ag has 8 or 10 F at 2.45–2.93 Å; Au has 2 F at 2.11–2.13 Å.
By those neighbours, no two K share an anion; the Tl polyhedra share faces with one another and form isolated groups; the Zn polyhedra share corners with one another and form a three-dimensional network; the Ag polyhedra share corners and edges with one another and form a three-dimensional network; no two Au share an anion. All the bonds between cations and anions together form a three-dimensional network.

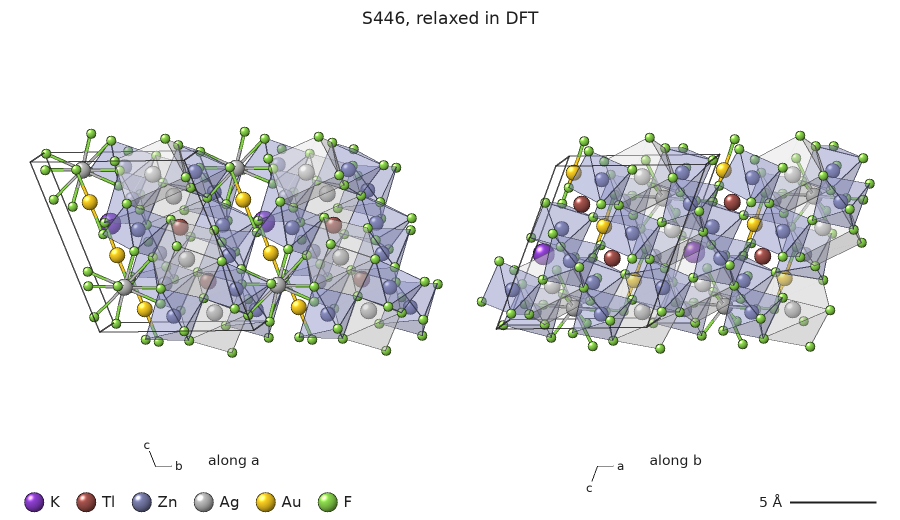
S446, relaxed in DFT, seen along a (left) and along b (right), with its conventional cell outlined. Polyhedra are drawn round Zn and Ag where four to nine neighbours enclose it, and the bonds of K and Tl are left out.

Volume 12.65 Å³/atom. Energy +14.0 meV/atom above DFT's lowest, where the learned potential had +12.8 above its own lowest of these.
On the final k-mesh, 3×3×3, the largest force is 0.019 eV/Å.
The gap is 2.13 eV, and direct.
The valence top lies at k = (0.000, 0.000, 0.000) in the calculated cell's axes, and is 57% Au d, 23% F p, 7% Tl s, 6% Ag d and 6% Au s. Its inverse masses along x, y and z are 0.27, 0.53 and 0.49 per electron mass.
The conduction bottom lies at k = (0.000, 0.000, 0.000) in the calculated cell's axes, and is 23% Zn s, 19% Au d, 15% F p, 14% F s and 9% Au s. Its inverse masses along x, y and z are 0.95, 0.80 and 1.26 per electron mass.
The relaxation and the bands in r²SCAN+rVV10 took 8340 s on 16 CPU cores (AMD EPYC).
In our DFT code, on that code's own k-mesh, r²SCAN without rVV10 gives a gap of 2.15 eV and the hybrid with 31.3% exact exchange 4.93 eV. That share is 1/ε∞, with ε∞ = 3.19 from r²SCAN's linear response for F1-3, since this one's own ε∞ wasn't calculated. Adding the shift gives 4.91 eV.
The density of states per eV and atom, smeared by 0.1 eV, against the energy in eV from the valence top. An orbital's share counts only what lies in the atoms' spheres. Energies with no states are left out. Columns: total, F p, Zn s, Zn d, Ag d, Au d.
-7.4: 0.04 0.02 0.01 0.00 0.00 0.00
-7.2: 0.25 0.13 0.03 0.04 0.00 0.00
-7.0: 0.51 0.26 0.05 0.10 0.00 0.00
-6.8: 0.54 0.27 0.04 0.12 0.00 0.01
-6.6: 0.87 0.39 0.02 0.28 0.00 0.02
-6.4: 1.12 0.48 0.01 0.42 0.00 0.02
-6.2: 1.01 0.43 0.01 0.36 0.00 0.01
-6.0: 1.09 0.49 0.01 0.36 0.00 0.01
-5.8: 1.29 0.60 0.01 0.38 0.01 0.01
-5.6: 1.25 0.56 0.00 0.41 0.01 0.01
-5.4: 1.05 0.42 0.00 0.42 0.01 0.01
-5.2: 1.08 0.37 0.00 0.52 0.01 0.01
-5.0: 1.01 0.30 0.00 0.56 0.01 0.01
-4.8: 0.99 0.27 0.00 0.59 0.01 0.01
-4.6: 1.07 0.31 0.00 0.62 0.01 0.01
-4.4: 0.94 0.34 0.00 0.43 0.01 0.01
-4.2: 1.01 0.42 0.00 0.41 0.02 0.01
-4.0: 1.20 0.55 0.01 0.41 0.03 0.01
-3.8: 1.72 0.79 0.01 0.60 0.05 0.01
-3.6: 1.83 0.90 0.01 0.60 0.05 0.01
-3.4: 1.86 1.05 0.00 0.47 0.05 0.01
-3.2: 1.88 1.18 0.00 0.36 0.04 0.01
-3.0: 1.44 0.93 0.00 0.28 0.02 0.01
-2.8: 0.61 0.36 0.00 0.16 0.01 0.00
-2.6: 0.39 0.19 0.00 0.15 0.01 0.00
-2.4: 0.48 0.22 0.00 0.20 0.01 0.01
-2.2: 0.36 0.16 0.00 0.15 0.01 0.01
-2.0: 0.38 0.17 0.00 0.16 0.01 0.01
-1.8: 0.40 0.18 0.00 0.17 0.01 0.01
-1.6: 0.22 0.09 0.00 0.08 0.02 0.01
-1.4: 0.55 0.09 0.00 0.05 0.22 0.10
-1.2: 1.71 0.11 0.00 0.03 0.82 0.53
-1.0: 2.14 0.17 0.00 0.02 0.99 0.72
-0.8: 1.03 0.13 0.00 0.01 0.54 0.22
-0.6: 1.10 0.15 0.00 0.01 0.73 0.08
-0.4: 0.75 0.11 0.00 0.00 0.48 0.07
-0.2: 0.53 0.09 0.00 0.00 0.21 0.15
0.0: 0.12 0.02 0.00 0.00 0.02 0.06
2.2: 0.02 0.00 0.00 0.00 0.00 0.00
2.4: 0.06 0.01 0.01 0.00 0.00 0.01
2.6: 0.06 0.01 0.01 0.00 0.00 0.01
2.8: 0.03 0.01 0.00 0.00 0.00 0.00
3.0: 0.07 0.01 0.00 0.00 0.00 0.01
3.2: 0.07 0.01 0.00 0.00 0.00 0.01
3.4: 0.06 0.01 0.00 0.00 0.00 0.00
3.6: 0.09 0.02 0.01 0.00 0.00 0.01
3.8: 0.10 0.02 0.01 0.00 0.00 0.01
4.0: 0.10 0.02 0.01 0.00 0.00 0.01
4.2: 0.16 0.03 0.01 0.00 0.00 0.01
4.4: 0.07 0.01 0.01 0.00 0.00 0.00
4.6: 0.10 0.02 0.01 0.00 0.00 0.00
4.8: 0.12 0.02 0.01 0.00 0.00 0.00
5.0: 0.14 0.02 0.01 0.00 0.00 0.00
5.2: 0.18 0.03 0.02 0.00 0.00 0.00
5.4: 0.17 0.03 0.01 0.00 0.00 0.00
5.6: 0.17 0.03 0.02 0.00 0.00 0.00
5.8: 0.18 0.03 0.02 0.00 0.00 0.00
6.0: 0.18 0.03 0.03 0.00 0.00 0.00
6.2: 0.24 0.04 0.04 0.00 0.00 0.00
6.4: 0.24 0.04 0.05 0.00 0.00 0.00
6.6: 0.27 0.04 0.05 0.00 0.00 0.00
6.8: 0.28 0.04 0.06 0.00 0.00 0.00
7.0: 0.24 0.04 0.06 0.00 0.00 0.00
7.2: 0.19 0.03 0.05 0.00 0.00 0.00
7.4: 0.20 0.03 0.05 0.00 0.00 0.00
7.6: 0.22 0.03 0.05 0.00 0.00 0.00
7.8: 0.21 0.03 0.04 0.00 0.00 0.00
8.0: 0.18 0.03 0.04 0.00 0.00 0.00
8.2: 0.24 0.04 0.05 0.00 0.00 0.00
8.4: 0.31 0.04 0.06 0.00 0.00 0.00
8.6: 0.26 0.04 0.04 0.00 0.00 0.00
8.8: 0.24 0.03 0.03 0.00 0.00 0.00
9.0: 0.24 0.03 0.03 0.00 0.00 0.00
9.2: 0.26 0.03 0.03 0.00 0.00 0.00
9.4: 0.32 0.04 0.03 0.00 0.00 0.00
9.6: 0.29 0.03 0.03 0.00 0.00 0.00
9.8: 0.20 0.02 0.02 0.00 0.00 0.00
10.0: 0.18 0.02 0.01 0.00 0.00 0.00
10.2: 0.27 0.03 0.01 0.00 0.00 0.00
10.4: 0.26 0.03 0.01 0.00 0.00 0.00
10.6: 0.23 0.02 0.01 0.00 0.00 0.00
10.8: 0.31 0.03 0.01 0.00 0.00 0.00
11.0: 0.29 0.03 0.01 0.00 0.00 0.00
11.2: 0.31 0.03 0.01 0.00 0.00 0.00
11.4: 0.32 0.03 0.01 0.00 0.00 0.00
11.6: 0.30 0.03 0.01 0.00 0.00 0.00
11.8: 0.31 0.03 0.01 0.00 0.00 0.00
12.0: 0.33 0.04 0.00 0.00 0.00 0.00
12.2: 0.32 0.03 0.00 0.00 0.00 0.00

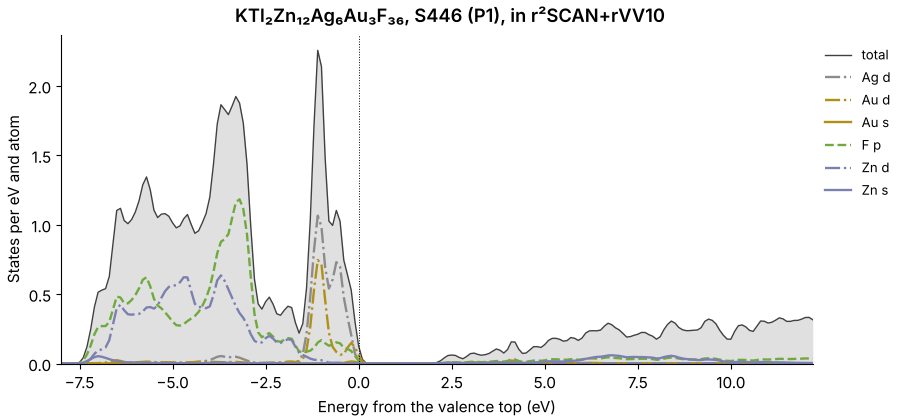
Density of states of S446, smeared by 0.1 eV. The gap on the k-mesh is 2.13 eV. The valence top has most weight on Au d, and the conduction bottom on Zn s. No bands along a path were calculated for this cell of 60 atoms.
